# Fermi surface and conduction: Y2Ta2Po, polymorph S1

The bands are VASP's, in r²SCAN, with a Hubbard U where the polymorph has one.

Y2Ta2Po is treated as an alloy, with no charges.

## Fermi surface and conduction of Y2Ta2Po (S1)

The values are those of state S1, which stands for the polymorph.

The cell, in Å, is the one relaxed in r²SCAN+rVV10, with 10 atoms. Tensors are in its Cartesian frame.

```
    4.1913     0.0000     0.0000
    0.0000     0.0000     6.0185
    2.0957   -10.4572     0.0000
```

The density was found in r²SCAN without spin polarisation or U, in VASP, with plane waves to 500 eV on an 8×5×8 mesh. The levels were then calculated on a 16×12×16 mesh, at 511 distinct points, and BoltzTraP2's Fourier series carried them to a 125×81×49 one. All that took 1212 s on 16 CPUs (AMD EPYC). These are the levels of the 8 bands that come nearest to the Fermi level, in eV from VASP's value of it, at the 120 points where one is nearest.

| k | Band 63 | Band 64 | Band 65 | Band 66 | Band 67 | Band 68 | Band 69 | Band 70 |
| --- | --- | --- | --- | --- | --- | --- | --- | --- |
| (0.188, 0.083, 0) | −0.699 | −0.563 | −0.485 | 0.000 | 0.267 | 0.386 | 0.962 | 1.028 |
| (0.5, 0.167, 0.062) | −0.630 | −0.390 | 0.000 | 0.095 | 0.328 | 0.359 | 0.538 | 0.615 |
| (−0.438, 0.25, 0.188) | −0.653 | −0.398 | −0.051 | 0.001 | 0.219 | 0.240 | 0.422 | 0.535 |
| (−0.312, 0.417, 0.312) | −0.788 | −0.546 | −0.220 | −0.144 | −0.085 | −0.001 | 0.295 | 0.396 |
| (0.438, 0.167, 0) | −0.683 | −0.490 | 0.002 | 0.126 | 0.327 | 0.374 | 0.610 | 0.709 |
| (−0.188, 0.083, 0.188) | −0.761 | −0.727 | −0.472 | 0.002 | 0.270 | 0.381 | 1.017 | 1.187 |
| (−0.188, 0.417, 0.188) | −0.824 | −0.738 | −0.556 | −0.494 | 0.002 | 0.333 | 0.669 | 1.133 |
| (−0.312, 0.5, 0.188) | −0.672 | −0.672 | −0.220 | −0.220 | −0.002 | −0.002 | 0.269 | 0.269 |
| (−0.188, 0.083, 0.25) | −0.819 | −0.744 | −0.463 | −0.002 | 0.271 | 0.379 | 1.026 | 1.168 |
| (−0.312, 0.417, 0.25) | −0.785 | −0.547 | −0.225 | −0.148 | −0.088 | −0.002 | 0.294 | 0.416 |
| (−0.312, 0.25, 0.312) | −0.919 | −0.645 | −0.139 | 0.002 | 0.169 | 0.194 | 0.524 | 0.878 |
| (0.188, 0.083, 0.062) | −0.696 | −0.523 | −0.493 | −0.003 | 0.266 | 0.386 | 0.937 | 1.009 |
| (−0.312, 0.417, 0.188) | −0.778 | −0.550 | −0.233 | −0.156 | −0.090 | −0.003 | 0.300 | 0.443 |
| (0.5, 0.333, 0) | −0.416 | −0.401 | −0.241 | −0.156 | −0.004 | 0.042 | 0.318 | 0.375 |
| (0.125, 0, 0.062) | −0.639 | −0.543 | −0.417 | 0.004 | 0.143 | 0.447 | 0.766 | 1.195 |
| (−0.188, 0.083, 0.062) | −0.705 | −0.622 | −0.481 | 0.004 | 0.268 | 0.385 | 0.989 | 1.084 |
| (0.438, 0.167, 0.062) | −0.679 | −0.477 | −0.004 | 0.115 | 0.309 | 0.380 | 0.604 | 0.717 |
| (−0.188, 0.083, 0.125) | −0.717 | −0.690 | −0.478 | 0.004 | 0.269 | 0.383 | 1.005 | 1.173 |
| (−0.438, 0.083, 0.25) | −0.716 | −0.674 | −0.004 | 0.219 | 0.493 | 0.513 | 0.685 | 0.839 |
| (−0.25, 0.417, 0.375) | −0.823 | −0.626 | −0.360 | −0.330 | −0.004 | 0.131 | 0.406 | 0.718 |
| (0.5, 0.167, 0) | −0.630 | −0.387 | −0.005 | 0.098 | 0.339 | 0.349 | 0.538 | 0.614 |
| (0.5, 0.333, 0.062) | −0.417 | −0.400 | −0.243 | −0.154 | −0.005 | 0.043 | 0.320 | 0.373 |
| (−0.188, 0.417, 0.125) | −0.805 | −0.743 | −0.567 | −0.487 | −0.005 | 0.320 | 0.696 | 1.160 |
| (−0.438, 0.083, 0.188) | −0.717 | −0.664 | −0.005 | 0.211 | 0.486 | 0.515 | 0.681 | 0.844 |
| (−0.438, 0.083, 0.125) | −0.718 | −0.649 | −0.006 | 0.195 | 0.469 | 0.522 | 0.673 | 0.856 |
| (0.438, 0.167, 0.125) | −0.676 | −0.468 | −0.006 | 0.105 | 0.296 | 0.383 | 0.602 | 0.724 |
| (−0.188, 0.083, 0.312) | −0.855 | −0.760 | −0.454 | −0.006 | 0.272 | 0.377 | 1.031 | 1.153 |
| (0.5, 0.25, 0) | −0.538 | −0.264 | −0.144 | −0.007 | 0.143 | 0.187 | 0.391 | 0.505 |
| (−0.438, 0.083, 0.062) | −0.716 | −0.632 | −0.007 | 0.176 | 0.444 | 0.533 | 0.664 | 0.873 |
| (−0.312, 0.417, 0.125) | −0.768 | −0.554 | −0.243 | −0.167 | −0.090 | −0.007 | 0.316 | 0.468 |
| (0.438, 0.167, 0.188) | −0.674 | −0.464 | −0.007 | 0.099 | 0.289 | 0.385 | 0.601 | 0.728 |
| (−0.25, 0.417, 0.312) | −0.821 | −0.627 | −0.365 | −0.328 | −0.007 | 0.130 | 0.411 | 0.726 |
| (0.438, 0.083, 0) | −0.711 | −0.618 | −0.008 | 0.157 | 0.415 | 0.545 | 0.655 | 0.894 |
| (0.5, 0.333, 0.125) | −0.418 | −0.397 | −0.248 | −0.151 | −0.008 | 0.046 | 0.325 | 0.370 |
| (0.438, 0.083, 0.188) | −0.698 | −0.600 | −0.008 | 0.125 | 0.355 | 0.571 | 0.635 | 0.946 |
| (−0.062, 0.167, 0.188) | −0.638 | −0.596 | −0.348 | −0.317 | 0.008 | 0.485 | 0.913 | 1.585 |
| (−0.438, 0.25, 0.25) | −0.657 | −0.402 | −0.044 | −0.008 | 0.227 | 0.242 | 0.426 | 0.532 |
| (0.438, 0.083, 0.062) | −0.706 | −0.608 | −0.009 | 0.142 | 0.388 | 0.557 | 0.646 | 0.916 |
| (−0.438, 0.167, 0.062) | −0.688 | −0.506 | 0.009 | 0.134 | 0.346 | 0.368 | 0.620 | 0.703 |
| (0.438, 0.083, 0.125) | −0.701 | −0.602 | −0.009 | 0.130 | 0.367 | 0.566 | 0.639 | 0.935 |
| (−0.312, 0.25, 0.25) | −0.911 | −0.642 | −0.150 | 0.009 | 0.166 | 0.194 | 0.521 | 0.905 |
| (−0.188, 0.417, 0.25) | −0.841 | −0.734 | −0.545 | −0.501 | 0.009 | 0.346 | 0.645 | 1.109 |
| (−0.188, 0.083, 0.375) | −0.868 | −0.769 | −0.448 | −0.009 | 0.273 | 0.375 | 1.034 | 1.145 |
| (0, 0, 0) | −0.640 | −0.562 | −0.233 | −0.010 | 0.271 | 0.375 | 0.494 | 1.326 |
| (0, 0, 0.062) | −0.636 | −0.562 | −0.280 | −0.010 | 0.267 | 0.429 | 0.482 | 1.328 |
| (−0.188, 0.417, 0.062) | −0.786 | −0.749 | −0.577 | −0.480 | −0.010 | 0.308 | 0.723 | 1.188 |
| (0.5, 0.25, 0.062) | −0.539 | −0.266 | −0.141 | −0.011 | 0.145 | 0.186 | 0.392 | 0.506 |
| (0.5, 0.333, 0.188) | −0.419 | −0.395 | −0.253 | −0.148 | −0.011 | 0.049 | 0.332 | 0.366 |
| (0, 0, 0.125) | −0.622 | −0.561 | −0.388 | −0.012 | 0.256 | 0.449 | 0.556 | 1.333 |
| (0.5, 0.167, 0.125) | −0.629 | −0.397 | 0.012 | 0.086 | 0.316 | 0.370 | 0.539 | 0.617 |
| (−0.062, 0.333, 0.188) | −0.801 | −0.692 | −0.638 | −0.586 | 0.012 | 0.751 | 0.891 | 1.478 |
| (−0.312, 0.5, 0.25) | −0.674 | −0.674 | −0.214 | −0.214 | 0.012 | 0.012 | 0.242 | 0.242 |
| (−0.375, 0.25, 0.312) | −0.813 | −0.559 | −0.041 | 0.012 | 0.232 | 0.293 | 0.431 | 0.635 |
| (0.125, 0, 0) | −0.638 | −0.544 | −0.444 | 0.013 | 0.143 | 0.443 | 0.794 | 1.198 |
| (0.188, 0.417, 0) | −0.770 | −0.754 | −0.586 | −0.475 | −0.013 | 0.299 | 0.745 | 1.212 |
| (−0.312, 0.417, 0.062) | −0.755 | −0.560 | −0.254 | −0.181 | −0.085 | −0.013 | 0.338 | 0.485 |
| (−0.438, 0.25, 0.125) | −0.645 | −0.392 | −0.060 | 0.013 | 0.205 | 0.236 | 0.417 | 0.542 |
| (0, 0, 0.188) | −0.601 | −0.560 | −0.514 | −0.013 | 0.242 | 0.400 | 0.708 | 1.342 |
| (0.5, 0.333, 0.25) | −0.419 | −0.394 | −0.255 | −0.147 | −0.013 | 0.050 | 0.335 | 0.363 |
| (−0.375, 0.5, 0.312) | −0.605 | −0.605 | −0.187 | −0.187 | −0.013 | −0.013 | 0.129 | 0.129 |
| (−0.062, 0.333, 0.125) | −0.798 | −0.657 | −0.613 | −0.544 | 0.014 | 0.720 | 0.895 | 1.436 |
| (−0.062, 0.333, 0.25) | −0.806 | −0.741 | −0.661 | −0.616 | 0.014 | 0.767 | 0.888 | 1.545 |
| (0.188, 0.417, 0.062) | −0.761 | −0.757 | −0.590 | −0.472 | −0.015 | 0.294 | 0.757 | 1.227 |
| (−0.312, 0.5, 0.125) | −0.669 | −0.669 | −0.228 | −0.228 | −0.015 | −0.015 | 0.298 | 0.298 |
| (−0.375, 0.25, 0.25) | −0.809 | −0.558 | −0.045 | 0.015 | 0.232 | 0.290 | 0.429 | 0.636 |
| (−0.25, 0.417, 0.25) | −0.815 | −0.630 | −0.377 | −0.325 | −0.015 | 0.126 | 0.424 | 0.747 |
| (−0.188, 0.417, 0.312) | −0.853 | −0.731 | −0.534 | −0.508 | 0.015 | 0.355 | 0.627 | 1.091 |
| (0, 0, 0.25) | −0.641 | −0.573 | −0.559 | −0.016 | 0.226 | 0.344 | 0.860 | 1.352 |
| (−0.438, 0.167, 0.125) | −0.693 | −0.521 | 0.017 | 0.141 | 0.361 | 0.364 | 0.631 | 0.700 |
| (−0.062, 0.333, 0.312) | −0.814 | −0.788 | −0.676 | −0.636 | 0.017 | 0.772 | 0.885 | 1.623 |
| (0, 0, 0.312) | −0.759 | −0.558 | −0.544 | −0.018 | 0.212 | 0.288 | 0.992 | 1.362 |
| (0.312, 0.417, 0) | −0.741 | −0.566 | −0.264 | −0.194 | −0.078 | −0.019 | 0.362 | 0.495 |
| (−0.062, 0.333, 0.062) | −0.796 | −0.634 | −0.599 | −0.500 | 0.019 | 0.683 | 0.898 | 1.420 |
| (−0.188, 0.417, 0.375) | −0.859 | −0.730 | −0.525 | −0.516 | 0.019 | 0.361 | 0.617 | 1.081 |
| (0, 0.167, 0.188) | −0.629 | −0.543 | −0.388 | −0.284 | 0.020 | 0.578 | 0.760 | 1.644 |
| (−0.375, 0.5, 0.25) | −0.605 | −0.605 | −0.186 | −0.186 | −0.020 | −0.020 | 0.137 | 0.137 |
| (0, 0, 0.375) | −0.867 | −0.557 | −0.517 | −0.020 | 0.201 | 0.241 | 1.088 | 1.371 |
| (−0.062, 0.333, 0.375) | −0.838 | −0.805 | −0.685 | −0.650 | 0.020 | 0.771 | 0.882 | 1.695 |
| (−0.125, 0.167, 0.438) | −0.768 | −0.725 | −0.313 | −0.264 | 0.020 | 0.345 | 1.148 | 1.368 |
| (0.5, 0.25, 0.125) | −0.539 | −0.271 | −0.134 | −0.021 | 0.152 | 0.183 | 0.393 | 0.509 |
| (−0.312, 0.5, 0.312) | −0.675 | −0.675 | −0.211 | −0.211 | 0.021 | 0.021 | 0.225 | 0.225 |
| (−0.25, 0.167, 0.375) | −0.883 | −0.779 | −0.313 | 0.021 | 0.278 | 0.303 | 0.746 | 1.019 |
| (0, 0, 0.438) | −0.964 | −0.556 | −0.497 | −0.021 | 0.194 | 0.210 | 1.142 | 1.377 |
| (0, 0, 0.5) | −0.991 | −0.556 | −0.490 | −0.021 | 0.193 | 0.198 | 1.158 | 1.379 |
| (0, 0.167, 0.25) | −0.660 | −0.623 | −0.392 | −0.279 | −0.022 | 0.564 | 0.889 | 1.628 |
| (−0.125, 0.167, 0.375) | −0.768 | −0.714 | −0.319 | −0.263 | 0.022 | 0.347 | 1.147 | 1.373 |
| (−0.062, 0.333, 0.438) | −0.857 | −0.808 | −0.690 | −0.656 | 0.022 | 0.769 | 0.880 | 1.723 |
| (−0.438, 0.167, 0.188) | −0.698 | −0.534 | 0.023 | 0.144 | 0.358 | 0.376 | 0.642 | 0.700 |
| (−0.375, 0.25, 0.188) | −0.798 | −0.554 | −0.057 | 0.023 | 0.233 | 0.282 | 0.427 | 0.637 |
| (−0.312, 0.25, 0.188) | −0.896 | −0.639 | −0.170 | 0.023 | 0.162 | 0.192 | 0.521 | 0.903 |
| (−0.438, 0.25, 0.062) | −0.637 | −0.383 | −0.070 | 0.024 | 0.190 | 0.229 | 0.413 | 0.553 |
| (−0.25, 0.417, 0.188) | −0.806 | −0.635 | −0.392 | −0.324 | −0.024 | 0.120 | 0.445 | 0.776 |
| (−0.062, 0.167, 0.25) | −0.681 | −0.658 | −0.352 | −0.300 | −0.024 | 0.482 | 1.015 | 1.569 |
| (−0.25, 0.167, 0.312) | −0.879 | −0.773 | −0.318 | 0.024 | 0.278 | 0.302 | 0.746 | 1.026 |
| (0.062, 0.333, 0) | −0.795 | −0.620 | −0.594 | −0.473 | 0.025 | 0.656 | 0.900 | 1.422 |
| (−0.312, 0.5, 0.062) | −0.666 | −0.666 | −0.237 | −0.237 | −0.025 | −0.025 | 0.324 | 0.324 |
| (0.312, 0.417, 0.062) | −0.730 | −0.572 | −0.272 | −0.205 | −0.070 | −0.026 | 0.382 | 0.498 |
| (−0.062, 0, 0.375) | −0.916 | −0.577 | −0.516 | 0.026 | 0.135 | 0.260 | 1.228 | 1.329 |
| (−0.062, 0, 0.438) | −0.971 | −0.576 | −0.504 | 0.026 | 0.133 | 0.243 | 1.266 | 1.331 |
| (−0.438, 0.167, 0.25) | −0.700 | −0.541 | 0.027 | 0.145 | 0.357 | 0.382 | 0.648 | 0.702 |
| (0.438, 0, 0.188) | −0.708 | −0.690 | −0.028 | 0.131 | 0.382 | 0.642 | 0.650 | 0.987 |
| (−0.062, 0, 0.312) | −0.823 | −0.578 | −0.537 | 0.028 | 0.141 | 0.291 | 1.149 | 1.324 |
| (0.438, 0, 0.125) | −0.727 | −0.679 | −0.029 | 0.137 | 0.395 | 0.641 | 0.650 | 0.976 |
| (0.5, 0.167, 0.188) | −0.628 | −0.404 | 0.029 | 0.072 | 0.308 | 0.377 | 0.541 | 0.618 |
| (−0.062, 0, 0.25) | −0.718 | −0.579 | −0.560 | 0.029 | 0.147 | 0.331 | 1.033 | 1.318 |
| (−0.125, 0.167, 0.312) | −0.755 | −0.690 | −0.333 | −0.263 | 0.029 | 0.350 | 1.139 | 1.388 |
| (0.438, 0, 0.062) | −0.746 | −0.675 | −0.030 | 0.148 | 0.419 | 0.638 | 0.650 | 0.957 |
| (−0.125, 0, 0.062) | −0.638 | −0.551 | −0.511 | 0.030 | 0.142 | 0.431 | 0.872 | 1.205 |
| (0.312, 0.417, 0.125) | −0.722 | −0.576 | −0.276 | −0.210 | −0.065 | −0.030 | 0.393 | 0.499 |
| (0.438, 0, 0) | −0.763 | −0.678 | −0.031 | 0.166 | 0.449 | 0.634 | 0.651 | 0.934 |
| (0.312, 0.5, 0) | −0.662 | −0.662 | −0.246 | −0.246 | −0.031 | −0.031 | 0.345 | 0.345 |
| (0.375, 0.417, 0.125) | −0.666 | −0.505 | −0.213 | −0.146 | −0.059 | −0.031 | 0.254 | 0.299 |
| (−0.062, 0, 0.188) | −0.603 | −0.582 | −0.580 | 0.031 | 0.153 | 0.375 | 0.896 | 1.310 |
| (0.5, 0.25, 0.188) | −0.539 | −0.276 | −0.126 | −0.031 | 0.161 | 0.178 | 0.394 | 0.512 |
| (0.375, 0.417, 0.188) | −0.664 | −0.506 | −0.212 | −0.149 | −0.060 | −0.031 | 0.262 | 0.294 |
| (−0.312, 0.333, 0.312) | −0.869 | −0.519 | −0.124 | −0.109 | −0.065 | 0.031 | 0.425 | 0.656 |
| (0.438, 0.25, 0) | −0.630 | −0.372 | −0.080 | 0.032 | 0.177 | 0.221 | 0.413 | 0.568 |
| (−0.438, 0, 0.062) | −0.776 | −0.687 | −0.032 | 0.188 | 0.482 | 0.627 | 0.652 | 0.911 |
| (0.375, 0.417, 0.062) | −0.671 | −0.500 | −0.217 | −0.138 | −0.059 | −0.032 | 0.237 | 0.306 |
| (−0.438, 0, 0.125) | −0.784 | −0.699 | −0.032 | 0.210 | 0.514 | 0.617 | 0.654 | 0.890 |

For the density VASP printed:

```
       N       E                     dE             d eps       ncg     rms          rms(c)
DAV:   1    -0.412935356581E+03   -0.41294E+03   -0.25383E+01 14548   0.172E+01    0.675E+01
DAV:   2    -0.409959655484E+03    0.29757E+01   -0.48865E+01 16580   0.161E+01    0.583E+01
DAV:   3    -0.407534759949E+03    0.24249E+01   -0.15478E+01 16516   0.950E+00    0.325E+01
DAV:   4    -0.407582188091E+03   -0.47428E-01   -0.17878E+00 16540   0.533E+00    0.984E+00
DAV:   5    -0.407532697549E+03    0.49491E-01   -0.59646E-01 15924   0.254E+00    0.185E+00
DAV:   6    -0.407529872356E+03    0.28252E-02   -0.10301E-01 17868   0.134E+00    0.163E+00
DAV:   7    -0.407528412723E+03    0.14596E-02   -0.17837E-02 17052   0.665E-01    0.790E-01
DAV:   8    -0.407528702258E+03   -0.28954E-03   -0.17849E-03 17756   0.225E-01    0.406E-01
DAV:   9    -0.407528634721E+03    0.67537E-04   -0.40803E-04 15820   0.131E-01    0.181E-01
DAV:  10    -0.407528640387E+03   -0.56658E-05   -0.44159E-05  8396   0.334E-02    0.781E-02
DAV:  11    -0.407528638969E+03    0.14179E-05   -0.15374E-05  7724   0.408E-02
   1 F= -.40752864E+03 E0= -.40750435E+03  d E =-.485685E-01
```

### The Fermi surface

Counting the electrons on the fine mesh at 300 K puts the Fermi level −7 meV from VASP's. The sheets are:

| Band | Share of the zone filled | States per eV and cell | Speed (10⁶ m/s) | Width (eV) |
| --- | --- | --- | --- | --- |
| 65 | 0.950 | 1.31 | 0.19 | 0.99 |
| 66 | 0.675 | 2.30 | 0.30 | 1.35 |
| 67 | 0.310 | 3.60 | 0.31 | 0.74 |
| 68 | 0.065 | 1.93 | 0.19 | 0.87 |

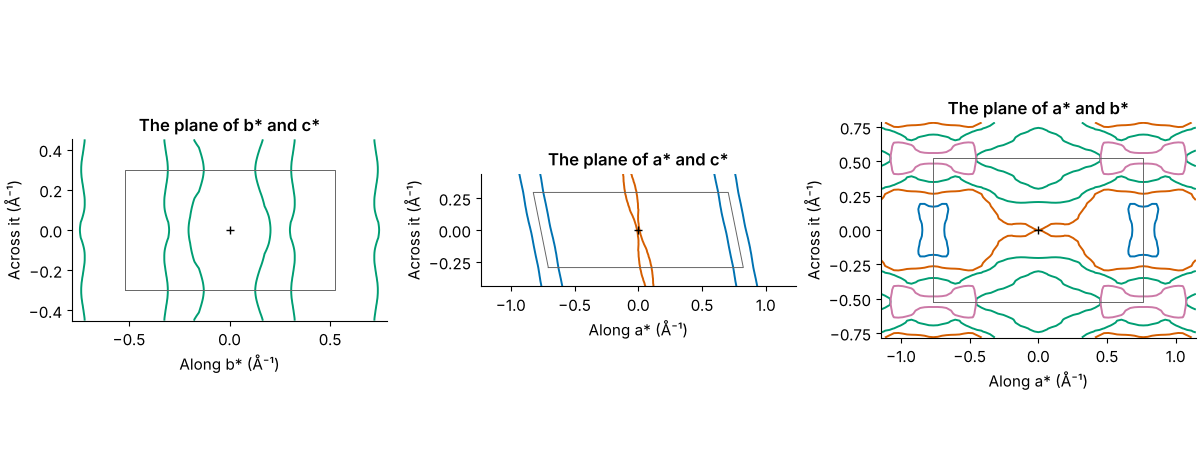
The Fermi surface of Y2Ta2Po (S1), cut by three planes through Γ, which the cross marks. The grey outline is one cell of the reciprocal lattice, whose a*, b* and c* lie along the Cartesian directions (0.98, 0.20, 0.00), (0.00, 0.00, 1.00) and (0.00, −1.00, 0.00). Colours tell the bands apart.

### Conduction

With one time τ between collisions, σ/τ = e² ∑ vv (−∂f/∂E) over a unit volume. At 300 K, in 10¹⁹ S/(m s), it is:

```
    9.988     0.000     0.000
    0.000     0.488     0.000
    0.000     0.000    30.906
```

Each principal value gives a plasma energy ħ√(σ/τε₀). With one free path λ instead, σ/λ is the same sum with each term over its speed. In 10¹⁴ S/m² it is:

```
    3.738     0.000     0.000
    0.000     0.233     0.000
    0.000     0.000     9.650
```

4 bands cross the Fermi level, with 0.91 states per eV and atom and a root mean square speed of 0.27×10⁶ m/s. The unscreened plasma energies along the principal axes are 0.49, 2.2 and 3.9 eV. The product of the resistivity and the free path is 22×10⁻¹⁶ Ω m², the inverse of the mean σ/λ, which is for grains side by side.

| T (K) | Fermi level (meV) | States per eV and atom | σ/τ (S/(m s)) | σ/τ on the coarser mesh | S (μV/K) | S on the coarser mesh |
| --- | --- | --- | --- | --- | --- | --- |
| 300 | −7 | 0.914 | 1.38×10²⁰ | 1.03×10²⁰ | −3.8 | −15.3 |
| 600 | −5 | 0.882 | 1.31×10²⁰ | 9.88×10¹⁹ | −15.6 | −26.2 |
| 900 | −6 | 0.853 | 1.27×10²⁰ | 9.70×10¹⁹ | −22.9 | −31.6 |

### Limits

The crystal conducts over twenty times worse along (0.00, 1.00, 0.00) than across it, so band transport hardly applies that way. Two bands touch within 0.1 eV of the Fermi level. The Fourier series rounds that crossing, which tends to make the density of states too high and the speeds too low. Spin–orbit coupling, which is strong on Ta and Po, may split bands and reshape the sheets. A mesh twice as coarse, on the same density, changes the mean σ/τ by 25%, and a Fourier series smooths the places where bands cross. Spin–orbit coupling is left out. The time between collisions wasn't calculated, since that needs the coupling to phonons, so no resistivity is predicted. One time for all carriers often gives a metal's Seebeck coefficient the wrong sign.
